# Isotope shifts of the vibrations: Ru5W3O20, polymorph F3

The nominal charges in Ru5W3O20 are Ru +5, W +5 and O -2.

The state of this polymorph that was run is F3-1.

The modes are from r²SCAN+rVV10 with a Hubbard U of 3.63 eV on Ru and 3.32 eV on W, in our DFT code. The log of the vibrations tells of the spins and the U.

Changing an isotope changes the masses and leaves the force constants alone, so the shifts show which atoms each line belongs to. The dynamical matrix was built again from the force constants that were calculated for the vibrations at Γ, with each of the elements below in turn given another mass, and modes were paired by the overlap of their eigenvectors. A star marks a pair whose squared overlap is under 0.7, where the new mass mixes neighbouring modes and the shift means little. The masses are physical constants.

| Element | Usual mass (amu) | Substituted mass (amu) |
| --- | --- | --- |
| O | 15.999 | 17.999 |

| cm⁻¹ | Symmetry | O's share (%), and shift with ¹⁸O (cm⁻¹) |
| --- | --- | --- |
| 81.6 | B | 14, -0.72 |
| 106.3 | B | 15, -0.99 |
| 128.4 | A | 21, -1.80 |
| 130.3 | A | 14, -1.08 |
| 131.5 | B | 21, -1.75 |
| 148.2 | A | 32, -3.03 |
| 150.5 | B | 32, -3.01 |
| 160.1 | B | 38, -3.79 |
| 167.7 | B | 26, -2.64 |
| 176.2 | B | 41, -4.28 |
| 176.7 | A | 72, -7.39 |
| 184.5 | A | 19, -2.26 |
| 192.2 | A | 34, -3.99 |
| 201.6 | B | 22, -2.75 |
| 206.9 | A | 32, -4.08 |
| 221.3 | A | 51, -6.76 |
| 225.6 | B | 29, -2.91* |
| 228.8 | B | 57, -9.31* |
| 244.8 | B | 72, -10.36 |
| 245.7 | A | 19, -3.24 |
| 259.3 | B | 40, -5.91 |
| 260.4 | A | 72, -10.74 |
| 269.6 | A | 84, -12.71 |
| 282.4 | B | 82, -13.23 |
| 291.2 | B | 53, -10.09 |
| 295.7 | B | 44, -6.51* |
| 298.3 | A | 72, -12.76 |
| 299.9 | B | 79, -15.34* |
| 308.5 | A | 56, -10.13 |
| 308.6 | B | 79, -13.21 |
| 322.4 | B | 77, -13.81 |
| 324.7 | A | 85, -15.24 |
| 326.3 | B | 82, -14.66 |
| 341.8 | B | 85, -16.51 |
| 348.9 | B | 79, -15.67 |
| 355.5 | A | 72, -14.53 |
| 364.1 | A | 89, -18.00 |
| 364.4 | B | 62, -13.09 |
| 378.3 | A | 94, -20.42 |
| 383.9 | B | 76, -16.60 |
| 388.4 | B | 68, -14.15 |
| 389.1 | A | 95, -21.11 |
| 405.4 | A | 81, -18.64 |
| 413.5 | B | 88, -20.65 |
| 421.1 | B | 83, -19.56 |
| 421.3 | A | 93, -22.30 |
| 423.8 | A | 94, -22.80 |
| 442.9 | B | 91, -22.79 |
| 447.5 | A | 93, -23.65 |
| 455.8 | B | 88, -22.61 |
| 456.6 | A | 97, -25.29 |
| 460.4 | A | 86, -22.55 |
| 476.8 | B | 97, -26.23 |
| 481.3 | A | 79, -21.20 |
| 497.6 | B | 94, -26.73 |
| 522.9 | A | 92, -27.60 |
| 527.1 | B | 92, -27.68 |
| 539.4 | A | 96, -29.43 |
| 547.5 | B | 94, -29.45 |
| 548.3 | A | 95, -29.58 |
| 573.1 | B | 96, -31.44 |
| 577.0 | A | 96, -31.49 |
| 582.6 | B | 92, -30.44 |
| 600.6 | B | 98, -33.58 |
| 606.6 | A | 96, -33.16 |
| 619.6 | B | 96, -34.07 |
| 621.0 | B | 97, -34.23 |
| 627.7 | A | 97, -34.70 |
| 661.8 | A | 99, -37.29 |
| 675.5 | B | 95, -36.74 |
| 693.5 | A | 96, -37.84 |
| 726.1 | B | 94, -38.94 |
| 733.4 | A | 96, -40.09 |
| 739.4 | A | 95, -40.09 |
| 777.4 | B | 95, -41.98 |
| 791.2 | A | 94, -42.26 |
| 803.3 | B | 93, -42.45 |
| 847.8 | A | 95, -46.08 |
| 913.4 | A | 96, -50.25 |
| 917.2 | B | 98, -51.23 |
| 952.1 | A | 99, -54.01 |

For a small change of mass, or a mode that the element dominates, and unless the mode mixes with a near one of its own symmetry, a shift is close to ω[√(1 − s(1 − m/m′)) − 1], where m and m′ are the two masses and s is the element's share of the kinetic energy. That is exact for a diatomic molecule, and for any mode to first order in the change of mass. For the mode at 952 cm⁻¹ (A) with ¹⁸O that is 952.1 × [√(1 − 0.992 × 0.1111) − 1] = -54.02 cm⁻¹, against -54.01 from the whole matrix. The shifts are harmonic, and leave out the change of volume and the disorder of a mixture of isotopes.

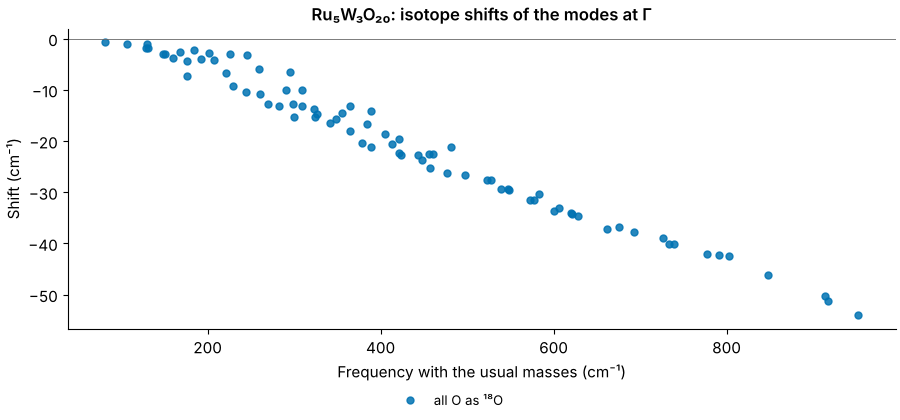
How far each real mode at Γ of polymorph F3 of Ru5W3O20 moves when all atoms of one element are given another isotope's mass.
